# Isotope shifts of the vibrations: SrCuHg3Au2I12, polymorph S514

The nominal charges in SrCuHg3Au2I12 are Sr +2, Cu +2, Hg +2, Au +1 and I -1.

The modes are from r²SCAN+rVV10, in our DFT code. The log of the vibrations tells of the occupations.

Changing an isotope changes the masses and leaves the force constants alone, so the shifts show which atoms each line belongs to. The dynamical matrix was built again from the force constants that were calculated for the vibrations at Γ, with each of the elements below in turn given another mass, and modes were paired by the overlap of their eigenvectors. A star marks a pair whose squared overlap is under 0.7, where the new mass mixes neighbouring modes and the shift means little. The masses are physical constants.

| Element | Usual mass (amu) | Substituted mass (amu) |
| --- | --- | --- |
| Cu | 63.546 | 64.928 |
| Sr | 87.620 | 85.909 |

| cm⁻¹ | Symmetry | Cu's share (%), and shift with ⁶⁵Cu (cm⁻¹) | Sr's share (%), and shift with ⁸⁶Sr (cm⁻¹) |
| --- | --- | --- | --- |
| 11.6 | A | 1, 0.00 | 1, 0.00 |
| 13.8 | A | 0, 0.00 | 0, 0.00 |
| 15.2 | A | 2, 0.00 | 0, 0.00 |
| 17.7 | A | 1, 0.00 | 2, 0.00 |
| 18.4 | A | 0, 0.00 | 1, 0.00 |
| 19.8 | A | 1, 0.00 | 5, 0.01 |
| 22.5 | A | 1, 0.00 | 2, 0.01 |
| 23.1 | A | 1, 0.00 | 1, 0.00 |
| 25.7 | A | 4, -0.01 | 9, 0.02 |
| 29.9 | A | 1, 0.00 | 3, 0.01 |
| 30.9 | A | 1, 0.00 | 2, 0.01 |
| 31.9 | A | 1, 0.00 | 4, 0.01 |
| 32.5 | A | 0, 0.00 | 1, 0.00 |
| 35.9 | A | 2, -0.01 | 2, 0.01 |
| 38.7 | A | 9, -0.04 | 2, 0.01 |
| 41.4 | A | 1, 0.00 | 0, 0.00 |
| 42.2 | A | 0, 0.00 | 0, 0.00 |
| 43.1 | A | 3, -0.01 | 4, 0.02 |
| 45.1 | A | 2, -0.01 | 4, 0.02 |
| 46.5 | A | 5, -0.02 | 2, 0.01 |
| 48.5 | A | 2, -0.01 | 5, 0.02 |
| 49.0 | A | 0, 0.00 | 2, 0.01 |
| 51.6 | A | 1, -0.01 | 2, 0.01 |
| 52.7 | A | 6, -0.03 | 3, 0.02 |
| 55.2 | A | 11, -0.07 | 2, 0.01 |
| 55.9 | A | 0, 0.00 | 3, 0.02 |
| 56.4 | A | 3, -0.02 | 1, 0.01 |
| 58.7 | A | 3, -0.02 | 2, 0.01 |
| 59.2 | A | 3, -0.02 | 3, 0.02 |
| 60.9 | A | 11, -0.07 | 1, 0.00 |
| 62.5 | A | 4, -0.03 | 2, 0.01 |
| 67.0 | A | 2, -0.02 | 1, 0.00 |
| 69.1 | A | 1, -0.01 | 1, 0.00 |
| 77.9 | A | 0, 0.00 | 0, 0.00 |
| 81.3 | A | 0, 0.00 | 1, 0.01 |
| 85.8 | A | 26, -0.24 | 1, 0.01 |
| 95.5 | A | 8, -0.08 | 1, 0.01 |
| 101.0 | A | 16, -0.17 | 16, 0.14 |
| 104.9 | A | 12, -0.13 | 40, 0.43 |
| 110.8 | A | 3, -0.03 | 8, 0.10 |
| 116.3 | A | 0, 0.00 | 76, 0.88 |
| 122.5 | A | 0, 0.00 | 0, 0.00 |
| 126.2 | A | 0, 0.00 | 1, 0.02 |
| 127.3 | A | 0, 0.00 | 1, 0.01 |
| 128.6 | A | 1, -0.01 | 2, 0.02 |
| 139.7 | A | 3, -0.05 | 51, 0.66 |
| 143.1 | A | 1, -0.01 | 15, 0.26 |
| 162.0 | A | 63, -1.09 | 1, 0.02 |
| 168.6 | A | 2, -0.04 | 0, 0.00 |
| 171.6 | A | 49, -0.91 | 2, 0.04 |
| 177.4 | A | 0, 0.00 | 0, 0.00 |
| 185.1 | A | 0, 0.00 | 0, 0.00 |
| 186.4 | A | 0, -0.01 | 0, 0.00 |
| 188.1 | A | 24, -0.46 | 0, 0.00 |

For a small change of mass, or a mode that the element dominates, and unless the mode mixes with a near one of its own symmetry, a shift is close to ω[√(1 − s(1 − m/m′)) − 1], where m and m′ are the two masses and s is the element's share of the kinetic energy. That is exact for a diatomic molecule, and for any mode to first order in the change of mass. For the mode at 162 cm⁻¹ (A) with ⁶⁵Cu that is 162.0 × [√(1 − 0.630 × 0.0213) − 1] = -1.09 cm⁻¹, against -1.09 from the whole matrix. The shifts are harmonic, and leave out the change of volume and the disorder of a mixture of isotopes.

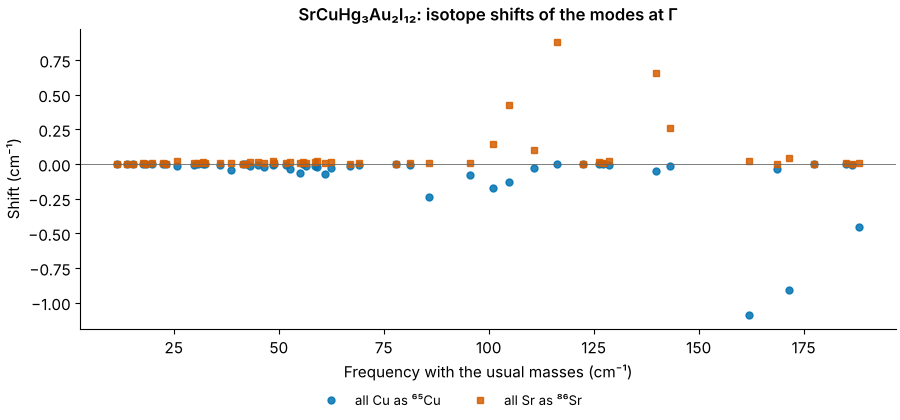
How far each real mode at Γ of polymorph S514 of SrCuHg3Au2I12 moves when all atoms of one element are given another isotope's mass.
